# Powder patterns and thermal motion: KRbTa3AuO9, polymorph F1

DFT here is VASP in r²SCAN+rVV10.

The nominal charges in KRbTa3AuO9 are K +1, Rb +1, Ta +5, Au +1 and O -2.

The phonons here are calculated in the learned interatomic potential that was used for the structure search.

A powder pattern is how a laboratory would recognise the phase. The lines' places follow from the cell by Bragg's law, λ = 2d sin θ, and their strengths from the structure factor F = Σ f·exp(−2π² g·U·g)·exp(2πi g·r), summed over the atoms. Here g is the reciprocal vector of length 1/d, r an atom's place, U its tensor of mean square displacements, and f its scattering strength. For X-rays f starts at the atomic number and falls with sin θ/λ, and for neutrons it's a fixed length, which doesn't grow with the atomic number. Both come from standard tables for neutral, natural atoms. The wavelength is set to λ = 1.5406 Å (copper Kα₁) throughout.

Polymorph F1 is an ensemble of orderings. Patterns were simulated for ordering F1-1 (P-1, 60 atoms) and ordering F1-8 (P1, 60 atoms), which stand for 68% and 28% of its weight at 300 K, each for itself and for any uncalculated orderings that are assigned to it. The drawn pattern is their sum with those weights. Each is a periodic ordering, so disorder within a crystal isn't included.

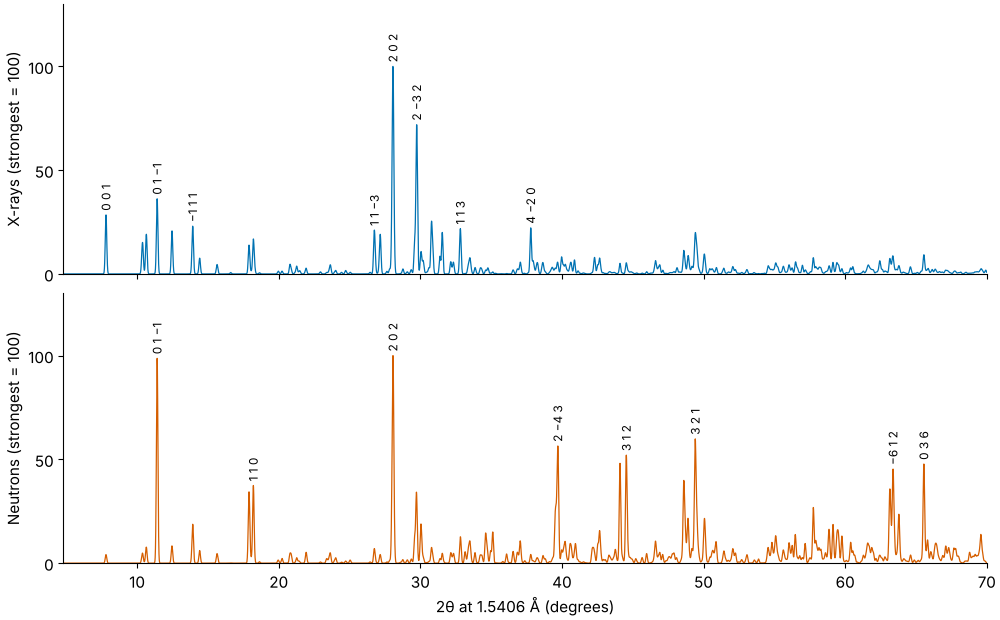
The calculated powder pattern of ordering F1-1 and ordering F1-8, added by their weights as separate crystallites, for X-rays (top) and neutrons (bottom). Lines are given a full width of 0.12°, and some strong peaks are labelled, in the conventional cell of ordering F1-1, by the reflection that adds the most at their top.

## Ordering F1-1

DFT's static cell, in P-1, has a = 9.479, b = 9.900 and c = 11.644 Å, with α = 101.9°, β = 90.2° and γ = 118.4°. The thermal strain comes from the learned potential's phonons in twelve strained cells. To first order it is the elastic compliance times Σ E·γ/V, where E is a mode's energy with its zero-point part, γ its Grüneisen tensor and V the volume. At 300 K that gives 0.36%, 0.66% and 0.18% along a, b and c. The cell then has a = 9.512, b = 9.965 and c = 11.664 Å, with α = 102.1°, β = 90.0° and γ = 118.6°, which is 1.0% larger in volume. The fractional coordinates are left as DFT's.

### Thermal motion

An atom of mass m has U = Σ E·e·e*/(m·ω²), averaged over the mesh's wave vectors and summed over the branches, where E is a mode's energy with its zero-point part and e the atom's part of its eigenvector. These come from the learned potential's harmonic phonons, on a mesh of 8×8×6. A finite mesh misses a little of the longest waves' motion. At 300 K the distinct sites have the following, in Å², with B = 8π²U for the mean.

| Element and Wyckoff letter | x | y | z | Least U | Middle | Greatest | Mean U | B |
| --- | --- | --- | --- | --- | --- | --- | --- | --- |
| O i | 0.8474 | 0.9477 | 0.0111 | 0.0050 | 0.0063 | 0.0104 | 0.0072 | 0.57 |
| O i | 0.4837 | 0.5759 | 0.1735 | 0.0064 | 0.0163 | 0.0256 | 0.0161 | 1.27 |
| O i | 0.3750 | 0.5082 | 0.4038 | 0.0050 | 0.0128 | 0.0158 | 0.0112 | 0.89 |
| O i | 0.2555 | 0.2640 | 0.2088 | 0.0053 | 0.0127 | 0.0216 | 0.0132 | 1.04 |
| O i | 0.6202 | 0.0408 | 0.3131 | 0.0051 | 0.0073 | 0.0098 | 0.0074 | 0.58 |
| O i | 0.4339 | 0.6643 | 0.8448 | 0.0058 | 0.0069 | 0.0149 | 0.0092 | 0.73 |
| O i | 0.0106 | 0.2516 | 0.0768 | 0.0064 | 0.0090 | 0.0108 | 0.0087 | 0.69 |
| O i | 0.2653 | 0.7197 | 0.4725 | 0.0052 | 0.0070 | 0.0095 | 0.0072 | 0.57 |
| O i | 0.3132 | 0.8714 | 0.9125 | 0.0047 | 0.0123 | 0.0135 | 0.0102 | 0.80 |
| O i | 0.3771 | 0.0074 | 0.1506 | 0.0052 | 0.0127 | 0.0175 | 0.0118 | 0.93 |
| O i | 0.1680 | 0.6729 | 0.0737 | 0.0070 | 0.0169 | 0.0296 | 0.0178 | 1.41 |
| O i | 0.7984 | 0.3373 | 0.3260 | 0.0054 | 0.0064 | 0.0068 | 0.0062 | 0.49 |
| O i | 0.5040 | 0.2777 | 0.3622 | 0.0048 | 0.0060 | 0.0076 | 0.0062 | 0.49 |
| O i | 0.1596 | 0.9469 | 0.5044 | 0.0054 | 0.0102 | 0.0153 | 0.0103 | 0.81 |
| O i | 0.0661 | 0.8884 | 0.7265 | 0.0046 | 0.0125 | 0.0145 | 0.0105 | 0.83 |
| O i | 0.9426 | 0.6246 | 0.5237 | 0.0047 | 0.0114 | 0.0148 | 0.0103 | 0.81 |
| O i | 0.3139 | 0.4329 | 0.6374 | 0.0060 | 0.0075 | 0.0146 | 0.0094 | 0.74 |
| O i | 0.0487 | 0.9047 | 0.1612 | 0.0058 | 0.0094 | 0.0127 | 0.0093 | 0.73 |
| K i | 0.5405 | 0.8182 | 0.0850 | 0.0098 | 0.0181 | 0.0252 | 0.0177 | 1.40 |
| K i | 0.0953 | 0.1517 | 0.6487 | 0.0106 | 0.0123 | 0.0206 | 0.0145 | 1.15 |
| Rb i | 0.2494 | 0.4297 | 0.9602 | 0.0087 | 0.0234 | 0.0464 | 0.0262 | 2.07 |
| Rb i | 0.0985 | 0.5212 | 0.2500 | 0.0099 | 0.0115 | 0.0304 | 0.0173 | 1.36 |
| Ta i | 0.4693 | 0.4447 | 0.2651 | 0.0052 | 0.0057 | 0.0070 | 0.0060 | 0.47 |
| Ta i | 0.5827 | 0.1744 | 0.2133 | 0.0041 | 0.0050 | 0.0067 | 0.0053 | 0.42 |
| Ta i | 0.1752 | 0.8473 | 0.0457 | 0.0052 | 0.0062 | 0.0068 | 0.0060 | 0.48 |
| Ta i | 0.9504 | 0.9018 | 0.8657 | 0.0048 | 0.0058 | 0.0081 | 0.0062 | 0.49 |
| Ta i | 0.7269 | 0.4570 | 0.4652 | 0.0042 | 0.0050 | 0.0067 | 0.0053 | 0.42 |
| Ta i | 0.1517 | 0.8101 | 0.5953 | 0.0043 | 0.0054 | 0.0060 | 0.0052 | 0.41 |
| Au i | 0.4422 | 0.8754 | 0.3891 | 0.0049 | 0.0075 | 0.0091 | 0.0071 | 0.56 |
| Au i | 0.3268 | 0.1124 | 0.4316 | 0.0047 | 0.0084 | 0.0106 | 0.0079 | 0.62 |

| T (K) | Mean U of O | Mean U of K | Mean U of Rb | Mean U of Ta | Mean U of Au |
| --- | --- | --- | --- | --- | --- |
| 0 | 0.0034 | 0.0036 | 0.0028 | 0.0008 | 0.0011 |
| 100 | 0.0048 | 0.0062 | 0.0076 | 0.0021 | 0.0027 |
| 200 | 0.0073 | 0.0110 | 0.0146 | 0.0038 | 0.0051 |
| 300 | 0.0101 | 0.0161 | 0.0217 | 0.0057 | 0.0075 |
| 400 | 0.0131 | 0.0213 | 0.0289 | 0.0075 | 0.0100 |
| 600 | 0.0191 | 0.0317 | 0.0432 | 0.0112 | 0.0150 |
| 900 | 0.0283 | 0.0474 | 0.0647 | 0.0168 | 0.0224 |

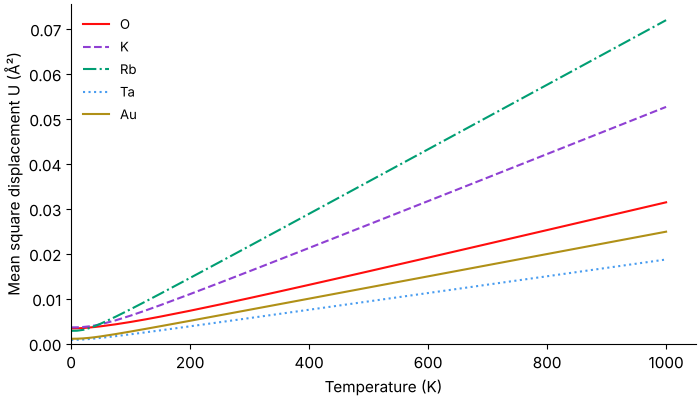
The harmonic mean square displacement along one direction in ordering F1-1, averaged over directions and over each element's atoms. What remains at 0 K is zero-point motion.

### The strongest X-ray line, worked through

For 2 0 2, d = 3.1762 Å, so 2θ = 28.07° and sin θ/λ = 0.1574 per Å. Each element's sum is over its atoms in the calculated cell of 60, and holds their phases and thermal factors.

| Element | f (electrons) | Sum, real part | Imaginary part |
| --- | --- | --- | --- |
| O | 6.35 | −5.739 | 0.000 |
| K | 15.02 | −1.936 | 0.000 |
| Rb | 31.33 | −2.273 | 0.000 |
| Ta | 64.66 | −10.232 | 0.000 |
| Au | 70.78 | −2.982 | 0.000 |

Adding f times each sum gives |F| = 1009.4 electrons. The line's strength is |F|² times the number of equivalent reflections, 2, times the Lorentz and polarisation factor (1 + cos²2θ)/(sin²θ·cos θ) = 31.2. Neutrons have the same form without the factor 1 + cos²2θ.

### Lines

From 2θ = 3.1° to 70°, 367 distinct reflections reach 1% of the strongest for X-rays or for neutrons. These are the 150 strongest. Reflections that overlap are listed apart.

| h k l | d (Å) | 2θ (°) | Equivalents | X-ray F (electrons) | X-ray strength (strongest = 100) | Neutron F (fm) | Neutron strength (strongest = 100) |
| --- | --- | --- | --- | --- | --- | --- | --- |
| 0 0 1 | 11.3292 | 7.80 | 2 | 189.5 | 48.6 | 11.3 | 4.7 |
| 0 1 0 | 8.5007 | 10.40 | 2 | 183.2 | 25.4 | 14.9 | 4.6 |
| 1 −1 0 | 8.3050 | 10.64 | 2 | 120.1 | 10.4 | 14.0 | 3.8 |
| 1 0 0 | 8.2978 | 10.65 | 2 | 168.8 | 20.6 | 13.9 | 3.8 |
| 0 1 −1 | 7.7407 | 11.42 | 2 | 307.4 | 59.2 | 76.3 | 100.0 |
| 1 −1 1 | 7.1039 | 12.45 | 2 | 87.3 | 4.0 | 12.8 | 2.4 |
| 1 0 −1 | 7.0980 | 12.46 | 2 | 246.4 | 31.9 | 21.7 | 6.8 |
| −1 1 1 | 6.3547 | 13.92 | 2 | 220.4 | 20.4 | 28.7 | 9.5 |
| 1 0 1 | 6.3524 | 13.93 | 2 | 210.1 | 18.5 | 29.3 | 10.0 |
| 0 1 1 | 6.1349 | 14.43 | 2 | 182.8 | 13.0 | 24.5 | 6.5 |
| 0 0 2 | 5.6646 | 15.63 | 2 | 149.6 | 7.4 | 22.3 | 4.6 |
| 1 −1 2 | 4.9559 | 17.88 | 2 | 148.5 | 5.5 | 29.3 | 6.1 |
| 1 0 −2 | 4.9534 | 17.89 | 2 | 269.8 | 18.3 | 66.0 | 30.8 |
| 1 −2 0 | 4.8708 | 18.20 | 2 | 156.5 | 5.9 | 30.7 | 6.5 |
| 1 1 0 | 4.8664 | 18.22 | 2 | 301.2 | 22.0 | 69.1 | 32.7 |
| 1 1 −1 | 4.8444 | 18.30 | 2 | 123.8 | 3.7 | 4.6 | 0.1 |
| 0 1 2 | 4.2686 | 20.79 | 2 | 182.1 | 6.1 | 23.4 | 2.9 |
| 0 2 0 | 4.2504 | 20.88 | 2 | 148.4 | 4.0 | 31.1 | 5.1 |
| 1 1 1 | 4.1731 | 21.27 | 2 | 146.4 | 3.8 | 19.9 | 2.0 |
| 2 0 −1 | 4.0504 | 21.93 | 2 | 151.6 | 3.8 | 32.9 | 5.2 |
| −2 2 1 | 3.7600 | 23.64 | 2 | 229.1 | 7.4 | 36.7 | 5.6 |
| 0 2 1 | 3.7005 | 24.03 | 2 | 162.4 | 3.6 | 29.2 | 3.4 |
| 1 1 −3 | 3.3310 | 26.74 | 2 | 587.3 | 37.5 | 47.8 | 7.4 |
| 1 2 −1 | 3.2783 | 27.18 | 2 | 564.9 | 33.5 | 36.7 | 4.2 |
| 1 −3 0 | 3.2029 | 27.83 | 2 | 209.0 | 4.4 | 13.9 | 0.6 |
| −2 2 2 | 3.1774 | 28.06 | 2 | 966.1 | 91.7 | 131.3 | 51.2 |
| 2 0 2 | 3.1762 | 28.07 | 2 | 1009.4 | 100.0 | 150.0 | 66.7 |
| 2 1 0 | 3.1677 | 28.15 | 2 | 194.5 | 3.7 | 24.7 | 1.8 |
| 2 −3 2 | 3.0036 | 29.72 | 2 | 966.6 | 81.2 | 122.4 | 39.9 |
| 2 1 −2 | 3.0004 | 29.75 | 2 | 913.5 | 72.3 | 53.8 | 7.7 |
| −3 2 1 | 2.9728 | 30.04 | 2 | 299.6 | 7.6 | 59.0 | 9.1 |
| 3 −1 1 | 2.9721 | 30.04 | 2 | 259.7 | 5.7 | 56.6 | 8.3 |
| 2 0 −3 | 2.9693 | 30.07 | 2 | 271.9 | 6.3 | 42.1 | 4.6 |
| 2 −1 3 | 2.9578 | 30.19 | 2 | 244.2 | 5.0 | 11.3 | 0.3 |
| −2 1 3 | 2.9572 | 30.20 | 2 | 253.9 | 5.4 | 29.5 | 2.3 |
| 0 3 −1 | 2.9171 | 30.62 | 2 | 215.6 | 3.8 | 5.9 | 0.1 |
| 0 1 −4 | 2.9021 | 30.79 | 2 | 813.1 | 53.3 | 63.1 | 9.9 |
| 0 3 0 | 2.8336 | 31.55 | 2 | 771.0 | 45.4 | 51.0 | 6.2 |
| 3 −2 2 | 2.7833 | 32.13 | 2 | 249.2 | 4.6 | 30.8 | 2.2 |
| 3 −3 0 | 2.7683 | 32.31 | 2 | 275.3 | 5.5 | 29.9 | 2.0 |
| −1 2 3 | 2.7266 | 32.82 | 2 | 510.6 | 18.3 | 42.6 | 4.0 |
| 1 1 3 | 2.7260 | 32.83 | 2 | 535.6 | 20.1 | 65.9 | 9.6 |
| 1 −2 4 | 2.7002 | 33.15 | 2 | 66.9 | 0.3 | 50.2 | 5.5 |
| −3 2 2 | 2.6821 | 33.38 | 2 | 260.9 | 4.6 | 48.7 | 5.1 |
| 2 −3 3 | 2.6734 | 33.49 | 2 | 404.1 | 11.0 | 69.4 | 10.3 |
| 2 1 −3 | 2.6711 | 33.52 | 2 | 278.2 | 5.2 | 37.2 | 2.9 |
| −2 2 3 | 2.6448 | 33.87 | 2 | 220.9 | 3.2 | 50.7 | 5.4 |
| 3 −3 2 | 2.6099 | 34.33 | 2 | 253.0 | 4.1 | 39.6 | 3.2 |
| 1 0 4 | 2.5902 | 34.60 | 2 | 169.4 | 1.8 | 92.6 | 17.2 |
| −2 3 2 | 2.5786 | 34.76 | 2 | 248.9 | 3.8 | 11.5 | 0.3 |
| −1 3 2 | 2.5536 | 35.11 | 2 | 187.6 | 2.1 | 104.0 | 21.1 |
| 3 −2 3 | 2.4577 | 36.53 | 2 | 179.9 | 1.8 | 44.4 | 3.6 |
| 2 −4 2 | 2.4246 | 37.05 | 2 | 383.3 | 7.9 | 82.8 | 12.1 |
| 2 2 −2 | 2.4222 | 37.09 | 2 | 261.5 | 3.7 | 31.4 | 1.7 |
| 4 −2 0 | 2.3781 | 37.80 | 2 | 807.7 | 33.6 | 49.7 | 4.2 |
| 3 −3 3 | 2.3680 | 37.97 | 2 | 407.0 | 8.5 | 13.5 | 0.3 |
| 1 −4 0 | 2.3539 | 38.20 | 2 | 320.9 | 5.2 | 34.3 | 2.0 |
| 3 −4 1 | 2.3493 | 38.28 | 2 | 428.8 | 9.2 | 37.5 | 2.3 |
| 0 1 −5 | 2.3318 | 38.58 | 2 | 290.2 | 4.1 | 4.8 | 0.0 |
| 4 −3 1 | 2.2739 | 39.60 | 2 | 87.9 | 0.4 | 118.4 | 22.0 |
| 2 −4 3 | 2.2690 | 39.69 | 2 | 448.5 | 9.3 | 164.4 | 42.2 |
| 2 2 −3 | 2.2670 | 39.73 | 2 | 60.2 | 0.2 | 140.7 | 30.8 |
| 1 −1 5 | 2.2536 | 39.98 | 2 | 594.0 | 16.1 | 65.4 | 6.6 |
| −2 3 3 | 2.2403 | 40.22 | 2 | 341.6 | 5.2 | 81.9 | 10.2 |
| 2 0 4 | 2.2223 | 40.56 | 2 | 323.2 | 4.6 | 80.5 | 9.7 |
| −1 4 1 | 2.2056 | 40.88 | 2 | 574.4 | 14.3 | 49.9 | 3.7 |
| 3 1 1 | 2.2018 | 40.96 | 2 | 50.4 | 0.1 | 75.1 | 8.3 |
| −3 1 4 | 2.1428 | 42.14 | 2 | 53.6 | 0.1 | 70.6 | 7.0 |
| 3 −4 3 | 2.1379 | 42.24 | 2 | 265.1 | 2.8 | 55.0 | 4.2 |
| 0 2 4 | 2.1343 | 42.31 | 2 | 473.2 | 9.0 | 39.7 | 2.2 |
| 0 4 0 | 2.1252 | 42.50 | 2 | 355.7 | 5.0 | 32.7 | 1.5 |
| 1 0 5 | 2.1241 | 42.53 | 2 | 207.0 | 1.7 | 74.4 | 7.6 |
| −3 3 3 | 2.1182 | 42.65 | 2 | 434.1 | 7.4 | 73.2 | 7.4 |
| 3 0 3 | 2.1175 | 42.67 | 2 | 466.6 | 8.6 | 88.4 | 10.7 |
| −2 4 2 | 2.0878 | 43.30 | 2 | 174.9 | 1.2 | 55.6 | 4.1 |
| 2 −4 4 | 2.0675 | 43.75 | 2 | 13.3 | 0.0 | 64.3 | 5.4 |
| 2 2 −4 | 2.0659 | 43.79 | 2 | 1.4 | 0.0 | 53.1 | 3.7 |
| −3 2 4 | 2.0521 | 44.09 | 2 | 461.4 | 7.8 | 188.1 | 45.9 |
| 3 1 2 | 2.0329 | 44.53 | 2 | 489.0 | 8.5 | 207.6 | 54.9 |
| 4 −4 2 | 2.0272 | 44.67 | 2 | 224.1 | 1.8 | 55.1 | 3.8 |
| 2 −5 2 | 1.9724 | 45.98 | 2 | 242.3 | 2.0 | 69.0 | 5.7 |
| −2 3 4 | 1.9475 | 46.60 | 2 | 467.7 | 7.1 | 76.9 | 7.0 |
| 2 1 4 | 1.9469 | 46.61 | 2 | 428.4 | 5.9 | 75.4 | 6.7 |
| 0 4 −4 | 1.9352 | 46.91 | 2 | 527.9 | 8.9 | 76.1 | 6.7 |
| 1 −5 2 | 1.8971 | 47.91 | 2 | 218.9 | 1.5 | 66.8 | 5.0 |
| −3 1 5 | 1.8717 | 48.60 | 2 | 838.9 | 20.6 | 213.5 | 50.0 |
| 1 −4 5 | 1.8608 | 48.91 | 2 | 600.4 | 10.4 | 133.8 | 19.4 |
| 3 1 3 | 1.8465 | 49.31 | 2 | 356.7 | 3.6 | 86.8 | 8.1 |
| 3 2 1 | 1.8433 | 49.40 | 2 | 767.3 | 16.6 | 182.5 | 35.5 |
| 1 −5 3 | 1.8424 | 49.43 | 2 | 600.2 | 10.2 | 143.4 | 21.9 |
| 4 −3 4 | 1.8399 | 49.50 | 2 | 596.4 | 10.0 | 82.6 | 7.2 |
| −4 1 4 | 1.8389 | 49.53 | 2 | 644.4 | 11.7 | 125.6 | 16.8 |
| 4 −5 0 | 1.8225 | 50.00 | 2 | 557.2 | 8.5 | 82.3 | 7.1 |
| 4 1 0 | 1.8207 | 50.06 | 2 | 683.4 | 12.8 | 137.5 | 19.7 |
| 2 −5 4 | 1.7931 | 50.88 | 2 | 345.0 | 3.1 | 103.4 | 10.9 |
| 1 −5 4 | 1.7490 | 52.26 | 2 | 324.9 | 2.6 | 74.9 | 5.4 |
| 2 3 2 | 1.7239 | 53.08 | 2 | 324.3 | 2.5 | 66.6 | 4.2 |
| −1 3 5 | 1.6807 | 54.56 | 2 | 395.7 | 3.5 | 79.0 | 5.7 |
| −5 1 3 | 1.6770 | 54.69 | 2 | 426.3 | 4.1 | 63.6 | 3.6 |
| 1 −4 6 | 1.6732 | 54.82 | 2 | 345.7 | 2.7 | 99.2 | 8.9 |
| 5 0 −1 | 1.6700 | 54.94 | 2 | 383.1 | 3.3 | 67.2 | 4.0 |
| 2 −4 6 | 1.6664 | 55.07 | 2 | 360.7 | 2.9 | 78.3 | 5.5 |
| 4 −3 5 | 1.6654 | 55.10 | 2 | 327.1 | 2.4 | 85.7 | 6.6 |
| −4 2 5 | 1.6403 | 56.02 | 2 | 311.7 | 2.1 | 70.1 | 4.3 |
| 1 3 4 | 1.6342 | 56.25 | 2 | 343.6 | 2.5 | 68.4 | 4.0 |
| 1 −5 5 | 1.6335 | 56.27 | 2 | 356.5 | 2.7 | 82.7 | 5.9 |
| 4 −4 5 | 1.6281 | 56.48 | 2 | 380.8 | 3.0 | 111.8 | 10.7 |
| 3 2 −5 | 1.6273 | 56.51 | 2 | 572.3 | 6.8 | 48.2 | 2.0 |
| 3 3 −3 | 1.6148 | 56.98 | 2 | 547.3 | 6.1 | 45.7 | 1.8 |
| 4 −6 1 | 1.6099 | 57.17 | 2 | 309.0 | 1.9 | 110.5 | 10.3 |
| 1 2 −7 | 1.5953 | 57.75 | 2 | 824.4 | 13.5 | 175.7 | 25.6 |
| 0 3 5 | 1.5943 | 57.78 | 2 | 340.7 | 2.3 | 95.3 | 7.5 |
| 4 0 4 | 1.5881 | 58.03 | 2 | 380.2 | 2.8 | 73.3 | 4.4 |
| 4 −6 0 | 1.5854 | 58.14 | 2 | 354.8 | 2.5 | 78.8 | 5.1 |
| −5 4 3 | 1.5819 | 58.28 | 2 | 394.0 | 3.0 | 74.3 | 4.5 |
| 5 −1 3 | 1.5813 | 58.30 | 2 | 349.3 | 2.4 | 69.1 | 3.9 |
| 1 5 −2 | 1.5682 | 58.84 | 2 | 498.9 | 4.7 | 137.7 | 15.3 |
| 1 5 −1 | 1.5609 | 59.14 | 2 | 759.8 | 10.8 | 174.4 | 24.3 |
| −1 1 7 | 1.5550 | 59.39 | 2 | 652.7 | 7.9 | 111.4 | 9.8 |
| 5 −2 4 | 1.5537 | 59.44 | 2 | 432.9 | 3.5 | 106.9 | 9.1 |
| −5 5 2 | 1.5461 | 59.77 | 2 | 520.2 | 5.0 | 148.0 | 17.2 |
| 4 2 1 | 1.5318 | 60.38 | 2 | 243.0 | 1.1 | 85.5 | 5.7 |
| 1 4 3 | 1.5282 | 60.54 | 2 | 605.1 | 6.5 | 95.7 | 7.1 |
| 1 3 −7 | 1.5051 | 61.57 | 2 | 275.9 | 1.3 | 71.4 | 3.8 |
| 4 −6 4 | 1.5018 | 61.72 | 2 | 354.3 | 2.1 | 75.2 | 4.2 |
| 5 −6 0 | 1.4985 | 61.87 | 2 | 355.1 | 2.1 | 108.3 | 8.8 |
| 2 2 −7 | 1.4957 | 61.99 | 2 | 349.3 | 2.1 | 84.5 | 5.3 |
| −6 4 2 | 1.4864 | 62.43 | 2 | 564.4 | 5.3 | 33.2 | 0.8 |
| 6 −2 2 | 1.4860 | 62.44 | 2 | 631.7 | 6.6 | 45.8 | 1.5 |
| 5 −3 5 | 1.4712 | 63.15 | 2 | 708.8 | 8.2 | 225.5 | 36.8 |
| 6 −5 2 | 1.4676 | 63.32 | 2 | 578.4 | 5.4 | 61.0 | 2.7 |
| 1 5 1 | 1.4668 | 63.36 | 2 | 228.3 | 0.8 | 93.3 | 6.3 |
| 5 −4 5 | 1.4667 | 63.36 | 2 | 252.3 | 1.0 | 79.5 | 4.6 |
| −6 1 2 | 1.4665 | 63.37 | 2 | 772.5 | 9.6 | 220.2 | 34.9 |
| −5 6 1 | 1.4579 | 63.79 | 2 | 607.3 | 5.9 | 192.6 | 26.5 |
| 3 −4 7 | 1.4419 | 64.58 | 2 | 597.4 | 5.5 | 57.5 | 2.3 |
| 0 3 6 | 1.4229 | 65.55 | 2 | 731.2 | 8.0 | 227.8 | 35.6 |
| −6 1 3 | 1.4227 | 65.56 | 2 | 378.1 | 2.1 | 117.4 | 9.5 |
| 1 2 −8 | 1.4178 | 65.82 | 2 | 366.8 | 2.0 | 134.0 | 12.3 |
| 3 −7 1 | 1.4167 | 65.88 | 2 | 496.5 | 3.7 | 35.8 | 0.9 |
| 3 −1 7 | 1.4115 | 66.15 | 2 | 544.7 | 4.4 | 56.9 | 2.2 |
| −6 5 2 | 1.4088 | 66.29 | 2 | 266.4 | 1.0 | 82.5 | 4.6 |
| 4 3 −2 | 1.4071 | 66.38 | 2 | 233.9 | 0.8 | 83.4 | 4.7 |
| 0 2 7 | 1.4054 | 66.47 | 2 | 220.9 | 0.7 | 106.3 | 7.6 |
| 2 5 −2 | 1.3940 | 67.09 | 2 | 395.4 | 2.2 | 96.3 | 6.2 |
| 1 4 −7 | 1.3900 | 67.31 | 2 | 201.1 | 0.6 | 97.9 | 6.3 |
| 6 0 −2 | 1.3809 | 67.81 | 2 | 350.3 | 1.7 | 108.5 | 7.7 |
| 4 −3 7 | 1.3638 | 68.78 | 2 | 128.7 | 0.2 | 96.1 | 5.9 |
| 6 0 −3 | 1.3501 | 69.57 | 2 | 359.9 | 1.7 | 128.5 | 10.4 |
| 2 5 −4 | 1.3498 | 69.59 | 2 | 211.5 | 0.6 | 87.0 | 4.8 |

## Ordering F1-8

DFT's static cell, in P1, has a = 9.484, b = 9.946 and c = 11.601 Å, with α = 77.9°, β = 89.9° and γ = 61.7°. The thermal strain comes from the learned potential's phonons in twelve strained cells. To first order it is the elastic compliance times Σ E·γ/V, where E is a mode's energy with its zero-point part, γ its Grüneisen tensor and V the volume. At 300 K that gives 0.35%, 0.21% and 0.22% along a, b and c. The cell then has a = 9.516, b = 9.967 and c = 11.627 Å, with α = 77.9°, β = 90.1° and γ = 61.9°, which is 0.9% larger in volume. The fractional coordinates are left as DFT's.

### Thermal motion

An atom of mass m has U = Σ E·e·e*/(m·ω²), averaged over the mesh's wave vectors and summed over the branches, where E is a mode's energy with its zero-point part and e the atom's part of its eigenvector. These come from the learned potential's harmonic phonons, on a mesh of 8×8×6. A finite mesh misses a little of the longest waves' motion. At 300 K the distinct sites have the following, in Å², with B = 8π²U for the mean.

| Element and Wyckoff letter | x | y | z | Least U | Middle | Greatest | Mean U | B |
| --- | --- | --- | --- | --- | --- | --- | --- | --- |
| O a | 0.1014 | 0.0516 | 0.0094 | 0.0051 | 0.0064 | 0.0107 | 0.0074 | 0.58 |
| O a | 0.0907 | 0.4257 | 0.1744 | 0.0067 | 0.0166 | 0.0256 | 0.0163 | 1.29 |
| O a | 0.1321 | 0.4928 | 0.4055 | 0.0051 | 0.0127 | 0.0163 | 0.0114 | 0.90 |
| O a | 0.0081 | 0.7368 | 0.2095 | 0.0053 | 0.0127 | 0.0212 | 0.0131 | 1.03 |
| O a | 0.4228 | 0.9579 | 0.3138 | 0.0053 | 0.0074 | 0.0099 | 0.0075 | 0.59 |
| O a | 0.2300 | 0.3307 | 0.8467 | 0.0060 | 0.0069 | 0.0151 | 0.0093 | 0.74 |
| O a | 0.2382 | 0.7495 | 0.0745 | 0.0064 | 0.0087 | 0.0110 | 0.0087 | 0.69 |
| O a | 0.4526 | 0.2833 | 0.4719 | 0.0054 | 0.0071 | 0.0094 | 0.0073 | 0.58 |
| O a | 0.5558 | 0.1343 | 0.9124 | 0.0048 | 0.0122 | 0.0131 | 0.0101 | 0.79 |
| O a | 0.6295 | 0.9924 | 0.1486 | 0.0053 | 0.0125 | 0.0172 | 0.0117 | 0.92 |
| O a | 0.5135 | 0.3260 | 0.0782 | 0.0069 | 0.0168 | 0.0312 | 0.0183 | 1.45 |
| O a | 0.5381 | 0.6633 | 0.3270 | 0.0055 | 0.0064 | 0.0070 | 0.0063 | 0.50 |
| O a | 0.4614 | 0.3391 | 0.6754 | 0.0055 | 0.0063 | 0.0070 | 0.0063 | 0.50 |
| O a | 0.4829 | 0.6719 | 0.9154 | 0.0072 | 0.0167 | 0.0240 | 0.0160 | 1.26 |
| O a | 0.4451 | 0.8640 | 0.0859 | 0.0048 | 0.0125 | 0.0132 | 0.0102 | 0.80 |
| O a | 0.3710 | 0.0060 | 0.8490 | 0.0052 | 0.0119 | 0.0162 | 0.0111 | 0.88 |
| O a | 0.7600 | 0.2530 | 0.9217 | 0.0064 | 0.0088 | 0.0107 | 0.0086 | 0.68 |
| O a | 0.5438 | 0.7169 | 0.5316 | 0.0054 | 0.0072 | 0.0099 | 0.0075 | 0.59 |
| O a | 0.5743 | 0.0447 | 0.6840 | 0.0052 | 0.0072 | 0.0095 | 0.0073 | 0.58 |
| O a | 0.7696 | 0.6634 | 0.1577 | 0.0059 | 0.0071 | 0.0150 | 0.0093 | 0.73 |
| O a | 0.8652 | 0.5117 | 0.5964 | 0.0052 | 0.0136 | 0.0173 | 0.0120 | 0.95 |
| O a | 0.9942 | 0.2579 | 0.7841 | 0.0053 | 0.0135 | 0.0227 | 0.0138 | 1.09 |
| O a | 0.9106 | 0.5600 | 0.8318 | 0.0064 | 0.0184 | 0.0318 | 0.0188 | 1.49 |
| O a | 0.8980 | 0.9504 | 0.9897 | 0.0050 | 0.0063 | 0.0100 | 0.0071 | 0.56 |
| O a | 0.7721 | 0.7238 | 0.3631 | 0.0050 | 0.0061 | 0.0079 | 0.0063 | 0.50 |
| O a | 0.7838 | 0.0580 | 0.5019 | 0.0057 | 0.0104 | 0.0156 | 0.0105 | 0.83 |
| O a | 0.8198 | 0.1083 | 0.7273 | 0.0047 | 0.0124 | 0.0149 | 0.0107 | 0.84 |
| O a | 0.6813 | 0.3770 | 0.5265 | 0.0047 | 0.0116 | 0.0161 | 0.0108 | 0.85 |
| O a | 0.1214 | 0.5647 | 0.6406 | 0.0061 | 0.0079 | 0.0147 | 0.0096 | 0.76 |
| O a | 0.8590 | 0.0941 | 0.1619 | 0.0059 | 0.0093 | 0.0130 | 0.0094 | 0.74 |
| O a | 0.8787 | 0.4347 | 0.3638 | 0.0061 | 0.0076 | 0.0149 | 0.0096 | 0.76 |
| O a | 0.1402 | 0.9056 | 0.8366 | 0.0059 | 0.0091 | 0.0131 | 0.0094 | 0.74 |
| O a | 0.1797 | 0.8880 | 0.2732 | 0.0047 | 0.0126 | 0.0147 | 0.0107 | 0.84 |
| O a | 0.3164 | 0.6261 | 0.4762 | 0.0047 | 0.0115 | 0.0152 | 0.0105 | 0.83 |
| O a | 0.2128 | 0.9471 | 0.4957 | 0.0056 | 0.0102 | 0.0153 | 0.0104 | 0.82 |
| O a | 0.2271 | 0.2779 | 0.6372 | 0.0050 | 0.0060 | 0.0075 | 0.0062 | 0.49 |
| K a | 0.2748 | 0.1785 | 0.0869 | 0.0106 | 0.0176 | 0.0261 | 0.0181 | 1.43 |
| K a | 0.5906 | 0.5118 | 0.7501 | 0.0123 | 0.0145 | 0.0331 | 0.0200 | 1.58 |
| K a | 0.0531 | 0.8495 | 0.6462 | 0.0109 | 0.0125 | 0.0205 | 0.0146 | 1.15 |
| K a | 0.9461 | 0.1527 | 0.3514 | 0.0109 | 0.0123 | 0.0211 | 0.0148 | 1.17 |
| Rb a | 0.1933 | 0.5613 | 0.9583 | 0.0088 | 0.0257 | 0.0522 | 0.0289 | 2.28 |
| Rb a | 0.4167 | 0.4835 | 0.2502 | 0.0097 | 0.0117 | 0.0292 | 0.0169 | 1.33 |
| Rb a | 0.8081 | 0.4331 | 0.0440 | 0.0086 | 0.0240 | 0.0583 | 0.0303 | 2.39 |
| Rb a | 0.7288 | 0.8144 | 0.9120 | 0.0083 | 0.0136 | 0.0185 | 0.0135 | 1.06 |
| Ta a | 0.9750 | 0.5561 | 0.2663 | 0.0052 | 0.0060 | 0.0070 | 0.0061 | 0.48 |
| Ta a | 0.5912 | 0.8251 | 0.2126 | 0.0041 | 0.0050 | 0.0069 | 0.0053 | 0.42 |
| Ta a | 0.4077 | 0.1752 | 0.7871 | 0.0041 | 0.0050 | 0.0067 | 0.0053 | 0.41 |
| Ta a | 0.6747 | 0.1525 | 0.0467 | 0.0053 | 0.0061 | 0.0067 | 0.0060 | 0.48 |
| Ta a | 0.3259 | 0.8461 | 0.9498 | 0.0051 | 0.0060 | 0.0070 | 0.0060 | 0.48 |
| Ta a | 0.9505 | 0.0980 | 0.8649 | 0.0049 | 0.0058 | 0.0082 | 0.0063 | 0.50 |
| Ta a | 0.7283 | 0.5449 | 0.4659 | 0.0043 | 0.0050 | 0.0071 | 0.0055 | 0.43 |
| Ta a | 0.0264 | 0.4396 | 0.7347 | 0.0052 | 0.0060 | 0.0074 | 0.0062 | 0.49 |
| Ta a | 0.6565 | 0.1916 | 0.5949 | 0.0045 | 0.0055 | 0.0060 | 0.0053 | 0.42 |
| Ta a | 0.2704 | 0.4576 | 0.5362 | 0.0042 | 0.0050 | 0.0070 | 0.0054 | 0.43 |
| Ta a | 0.0496 | 0.9015 | 0.1340 | 0.0049 | 0.0058 | 0.0081 | 0.0063 | 0.49 |
| Ta a | 0.3420 | 0.8102 | 0.4057 | 0.0044 | 0.0055 | 0.0061 | 0.0053 | 0.42 |
| Au a | 0.4331 | 0.1256 | 0.3891 | 0.0051 | 0.0076 | 0.0091 | 0.0073 | 0.57 |
| Au a | 0.5639 | 0.8759 | 0.6111 | 0.0051 | 0.0075 | 0.0091 | 0.0072 | 0.57 |
| Au a | 0.7827 | 0.8908 | 0.4309 | 0.0049 | 0.0085 | 0.0107 | 0.0080 | 0.63 |
| Au a | 0.2147 | 0.1126 | 0.5681 | 0.0049 | 0.0084 | 0.0106 | 0.0080 | 0.63 |

| T (K) | Mean U of O | Mean U of K | Mean U of Rb | Mean U of Ta | Mean U of Au |
| --- | --- | --- | --- | --- | --- |
| 0 | 0.0034 | 0.0037 | 0.0028 | 0.0008 | 0.0011 |
| 100 | 0.0049 | 0.0065 | 0.0079 | 0.0021 | 0.0027 |
| 200 | 0.0074 | 0.0115 | 0.0150 | 0.0039 | 0.0051 |
| 300 | 0.0103 | 0.0169 | 0.0224 | 0.0057 | 0.0076 |
| 400 | 0.0132 | 0.0223 | 0.0297 | 0.0076 | 0.0101 |
| 600 | 0.0194 | 0.0332 | 0.0445 | 0.0114 | 0.0151 |
| 900 | 0.0287 | 0.0497 | 0.0667 | 0.0171 | 0.0227 |

### The strongest X-ray line, worked through

For 2 2 −2, d = 3.1702 Å, so 2θ = 28.13° and sin θ/λ = 0.1577 per Å. Each element's sum is over its atoms in the calculated cell of 60, and holds their phases and thermal factors.

| Element | f (electrons) | Sum, real part | Imaginary part |
| --- | --- | --- | --- |
| O | 6.34 | −5.329 | 0.285 |
| K | 15.01 | −2.300 | −1.918 |
| Rb | 31.32 | −1.891 | 1.953 |
| Ta | 64.64 | −10.214 | 0.025 |
| Au | 70.76 | −3.018 | −0.011 |

Adding f times each sum gives |F| = 1001.9 electrons. The line's strength is |F|² times the number of equivalent reflections, 2, times the Lorentz and polarisation factor (1 + cos²2θ)/(sin²θ·cos θ) = 31.0. Neutrons have the same form without the factor 1 + cos²2θ.

### Lines

From 2θ = 3.1° to 70°, 362 distinct reflections reach 1% of the strongest for X-rays or for neutrons. These are the 150 strongest. Reflections that overlap are listed apart.

| h k l | d (Å) | 2θ (°) | Equivalents | X-ray F (electrons) | X-ray strength (strongest = 100) | Neutron F (fm) | Neutron strength (strongest = 100) |
| --- | --- | --- | --- | --- | --- | --- | --- |
| 0 0 1 | 11.2953 | 7.82 | 2 | 177.2 | 43.0 | 9.1 | 3.0 |
| 0 1 0 | 8.5444 | 10.34 | 2 | 206.3 | 33.2 | 19.1 | 7.4 |
| 1 0 0 | 8.3422 | 10.60 | 2 | 112.5 | 9.4 | 12.5 | 3.1 |
| 1 1 0 | 8.2861 | 10.67 | 2 | 193.0 | 27.3 | 18.1 | 6.3 |
| 0 1 1 | 7.7567 | 11.40 | 2 | 309.8 | 61.5 | 76.9 | 100.0 |
| 1 0 −1 | 7.1130 | 12.43 | 2 | 83.1 | 3.7 | 11.8 | 2.0 |
| 1 1 1 | 7.0835 | 12.49 | 2 | 227.6 | 27.6 | 18.7 | 4.9 |
| 1 0 1 | 6.3694 | 13.89 | 2 | 224.0 | 21.5 | 29.6 | 10.0 |
| 1 1 −1 | 6.3403 | 13.96 | 2 | 211.8 | 19.1 | 29.7 | 10.0 |
| 0 1 −1 | 6.1487 | 14.39 | 2 | 175.0 | 12.2 | 23.2 | 5.7 |
| 0 0 2 | 5.6477 | 15.68 | 2 | 170.4 | 9.7 | 26.0 | 6.1 |
| 1 0 −2 | 4.9485 | 17.91 | 2 | 158.8 | 6.4 | 31.3 | 6.8 |
| 1 1 2 | 4.9404 | 17.94 | 2 | 273.2 | 19.0 | 66.1 | 30.2 |
| 1 −1 0 | 4.9047 | 18.07 | 2 | 153.9 | 5.9 | 30.6 | 6.4 |
| 1 2 0 | 4.8705 | 18.20 | 2 | 304.2 | 22.9 | 69.8 | 32.7 |
| 1 2 1 | 4.8447 | 18.30 | 2 | 129.4 | 4.1 | 4.0 | 0.1 |
| 0 2 0 | 4.2722 | 20.78 | 2 | 122.8 | 2.8 | 26.5 | 3.6 |
| 0 1 −2 | 4.2687 | 20.79 | 2 | 183.7 | 6.3 | 23.8 | 2.9 |
| 2 2 1 | 4.0439 | 21.96 | 2 | 158.2 | 4.2 | 34.5 | 5.5 |
| 2 0 1 | 3.7743 | 23.55 | 2 | 189.7 | 5.2 | 29.4 | 3.5 |
| 1 2 3 | 3.3235 | 26.80 | 2 | 584.7 | 37.7 | 46.6 | 6.9 |
| 1 3 1 | 3.2849 | 27.12 | 2 | 566.1 | 34.5 | 38.1 | 4.5 |
| 1 −2 0 | 3.2247 | 27.64 | 2 | 233.3 | 5.6 | 21.4 | 1.4 |
| 2 0 2 | 3.1847 | 27.99 | 2 | 968.3 | 94.3 | 134.6 | 52.9 |
| 2 2 −2 | 3.1702 | 28.13 | 2 | 1001.9 | 100.0 | 146.6 | 62.2 |
| 2 3 0 | 3.1664 | 28.16 | 2 | 213.7 | 4.5 | 28.2 | 2.3 |
| −2 1 2 | 3.0160 | 29.59 | 2 | 962.4 | 82.8 | 121.5 | 38.8 |
| 2 3 2 | 2.9965 | 29.79 | 2 | 907.8 | 72.6 | 52.5 | 7.2 |
| 3 1 1 | 2.9779 | 29.98 | 2 | 283.7 | 7.0 | 58.2 | 8.7 |
| 3 2 −1 | 2.9690 | 30.07 | 2 | 261.7 | 5.9 | 57.7 | 8.5 |
| 2 2 3 | 2.9622 | 30.15 | 2 | 242.6 | 5.1 | 36.3 | 3.4 |
| 2 1 3 | 2.9537 | 30.23 | 2 | 244.6 | 5.1 | 27.1 | 1.9 |
| 2 1 −3 | 2.9513 | 30.26 | 2 | 246.0 | 5.2 | 11.1 | 0.3 |
| 0 3 1 | 2.9314 | 30.47 | 2 | 207.2 | 3.6 | 8.6 | 0.2 |
| 0 1 4 | 2.8935 | 30.88 | 2 | 810.9 | 53.6 | 59.9 | 8.7 |
| 0 3 0 | 2.8481 | 31.38 | 2 | 772.8 | 47.1 | 55.1 | 7.1 |
| 3 1 −2 | 2.7838 | 32.13 | 2 | 253.0 | 4.8 | 30.0 | 2.0 |
| 3 0 0 | 2.7807 | 32.16 | 2 | 294.1 | 6.5 | 27.7 | 1.7 |
| 1 −1 3 | 2.7299 | 32.78 | 2 | 504.3 | 18.2 | 43.1 | 4.0 |
| 1 2 −3 | 2.7231 | 32.86 | 2 | 544.8 | 21.2 | 68.0 | 10.0 |
| −1 1 4 | 2.6963 | 33.20 | 2 | 70.6 | 0.3 | 48.3 | 4.9 |
| 3 1 2 | 2.6852 | 33.34 | 2 | 258.2 | 4.6 | 49.2 | 5.1 |
| −2 1 3 | 2.6791 | 33.42 | 2 | 372.3 | 9.5 | 62.8 | 8.3 |
| 2 3 3 | 2.6659 | 33.59 | 2 | 309.1 | 6.5 | 28.8 | 1.7 |
| 2 0 3 | 2.6475 | 33.83 | 2 | 223.0 | 3.3 | 48.6 | 4.8 |
| 3 0 −2 | 2.6169 | 34.24 | 2 | 261.1 | 4.4 | 44.5 | 4.0 |
| 2 −1 2 | 2.5895 | 34.61 | 2 | 278.6 | 4.9 | 15.5 | 0.5 |
| 1 1 −4 | 2.5832 | 34.70 | 2 | 170.4 | 1.8 | 94.8 | 17.5 |
| 1 −2 2 | 2.5644 | 34.96 | 2 | 195.6 | 2.4 | 100.2 | 19.4 |
| 2 4 1 | 2.4870 | 36.09 | 2 | 95.9 | 0.5 | 45.2 | 3.7 |
| 3 2 3 | 2.4534 | 36.60 | 2 | 200.8 | 2.3 | 47.1 | 3.9 |
| −2 2 2 | 2.4383 | 36.83 | 2 | 407.7 | 9.2 | 87.4 | 13.4 |
| 4 2 0 | 2.3790 | 37.78 | 2 | 807.2 | 34.2 | 47.6 | 3.8 |
| 3 0 −3 | 2.3710 | 37.92 | 2 | 419.7 | 9.2 | 16.4 | 0.4 |
| 1 −3 0 | 2.3692 | 37.95 | 2 | 309.5 | 5.0 | 39.9 | 2.6 |
| −3 1 1 | 2.3628 | 38.05 | 2 | 431.4 | 9.6 | 32.3 | 1.7 |
| 0 1 5 | 2.3245 | 38.71 | 2 | 292.0 | 4.2 | 1.6 | 0.0 |
| 4 1 −1 | 2.2787 | 39.52 | 2 | 75.8 | 0.3 | 125.8 | 24.4 |
| −2 2 3 | 2.2782 | 39.52 | 2 | 447.1 | 9.5 | 162.1 | 40.5 |
| 2 4 3 | 2.2655 | 39.76 | 2 | 57.1 | 0.2 | 140.0 | 29.9 |
| 1 0 −5 | 2.2467 | 40.10 | 2 | 597.0 | 16.4 | 64.2 | 6.2 |
| 2 −1 3 | 2.2467 | 40.10 | 2 | 330.5 | 5.0 | 82.4 | 10.2 |
| 2 3 −3 | 2.2368 | 40.29 | 2 | 284.9 | 3.7 | 31.2 | 1.4 |
| 1 −3 1 | 2.2185 | 40.63 | 2 | 578.1 | 14.9 | 53.2 | 4.2 |
| 2 2 −4 | 2.2170 | 40.66 | 2 | 337.1 | 5.1 | 84.5 | 10.5 |
| 3 4 −1 | 2.1999 | 40.99 | 2 | 34.9 | 0.1 | 73.2 | 7.7 |
| 3 2 4 | 2.1393 | 42.21 | 2 | 76.9 | 0.2 | 76.3 | 8.0 |
| 0 4 0 | 2.1361 | 42.28 | 2 | 359.8 | 5.3 | 30.6 | 1.3 |
| 0 2 −4 | 2.1343 | 42.31 | 2 | 477.1 | 9.3 | 40.0 | 2.2 |
| 3 0 3 | 2.1231 | 42.55 | 2 | 453.3 | 8.3 | 75.1 | 7.6 |
| 1 1 −5 | 2.1182 | 42.65 | 2 | 185.2 | 1.4 | 69.4 | 6.5 |
| 3 3 −3 | 2.1134 | 42.75 | 2 | 472.0 | 8.9 | 91.8 | 11.3 |
| 2 −2 2 | 2.0986 | 43.07 | 2 | 178.4 | 1.2 | 57.2 | 4.3 |
| −2 2 4 | 2.0725 | 43.64 | 2 | 20.2 | 0.0 | 71.3 | 6.6 |
| 2 4 4 | 2.0632 | 43.85 | 2 | 21.1 | 0.0 | 54.6 | 3.8 |
| 3 1 4 | 2.0517 | 44.10 | 2 | 488.0 | 8.9 | 196.3 | 48.9 |
| 4 0 −2 | 2.0340 | 44.51 | 2 | 260.1 | 2.5 | 61.8 | 4.8 |
| 3 4 −2 | 2.0308 | 44.58 | 2 | 483.4 | 8.5 | 203.6 | 51.6 |
| −2 3 2 | 1.9847 | 45.67 | 2 | 230.9 | 1.8 | 66.6 | 5.3 |
| 2 −1 4 | 1.9508 | 46.52 | 2 | 464.5 | 7.1 | 78.3 | 7.1 |
| 2 3 −4 | 1.9441 | 46.69 | 2 | 429.3 | 6.0 | 71.6 | 5.9 |
| 0 4 4 | 1.9392 | 46.81 | 2 | 532.0 | 9.2 | 78.1 | 7.0 |
| 3 5 0 | 1.9272 | 47.12 | 2 | 317.1 | 3.2 | 56.2 | 3.6 |
| −1 4 2 | 1.9080 | 47.62 | 2 | 209.6 | 1.4 | 64.8 | 4.7 |
| 0 0 6 | 1.8826 | 48.31 | 2 | 348.5 | 3.7 | 6.9 | 0.1 |
| 3 0 4 | 1.8763 | 48.48 | 2 | 243.6 | 1.8 | 61.9 | 4.1 |
| 3 2 5 | 1.8682 | 48.70 | 2 | 820.6 | 20.0 | 206.7 | 45.7 |
| −1 3 5 | 1.8629 | 48.85 | 2 | 599.7 | 10.6 | 132.8 | 18.8 |
| −1 4 3 | 1.8513 | 49.18 | 2 | 588.6 | 10.1 | 141.5 | 21.1 |
| 3 4 −3 | 1.8443 | 49.38 | 2 | 344.6 | 3.4 | 84.6 | 7.5 |
| 3 5 −1 | 1.8433 | 49.40 | 2 | 771.5 | 17.1 | 187.5 | 36.7 |
| 4 1 −4 | 1.8393 | 49.52 | 2 | 591.1 | 10.0 | 82.8 | 7.1 |
| 4 3 4 | 1.8360 | 49.61 | 2 | 652.9 | 12.2 | 130.1 | 17.6 |
| 4 −1 0 | 1.8330 | 49.70 | 2 | 537.9 | 8.2 | 75.3 | 5.9 |
| 4 5 0 | 1.8188 | 50.12 | 2 | 673.4 | 12.6 | 134.0 | 18.3 |
| −2 3 4 | 1.8000 | 50.68 | 2 | 375.7 | 3.8 | 111.1 | 12.4 |
| −1 4 4 | 1.7554 | 52.06 | 2 | 328.6 | 2.8 | 72.6 | 5.0 |
| 2 5 −2 | 1.7261 | 53.01 | 2 | 315.7 | 2.4 | 64.7 | 3.9 |
| 1 −2 5 | 1.6820 | 54.51 | 2 | 402.2 | 3.7 | 76.9 | 5.3 |
| 5 4 3 | 1.6747 | 54.77 | 2 | 398.6 | 3.6 | 56.5 | 2.8 |
| −1 3 6 | 1.6732 | 54.82 | 2 | 320.5 | 2.3 | 91.6 | 7.4 |
| 5 5 1 | 1.6676 | 55.02 | 2 | 369.1 | 3.1 | 63.7 | 3.6 |
| −2 2 6 | 1.6663 | 55.07 | 2 | 358.3 | 2.9 | 75.2 | 4.9 |
| 4 1 −5 | 1.6637 | 55.16 | 2 | 318.2 | 2.3 | 82.3 | 5.9 |
| 4 2 5 | 1.6389 | 56.07 | 2 | 304.7 | 2.0 | 65.9 | 3.7 |
| −1 4 5 | 1.6374 | 56.13 | 2 | 363.0 | 2.8 | 84.9 | 6.1 |
| 1 4 −4 | 1.6356 | 56.19 | 2 | 338.9 | 2.5 | 66.6 | 3.8 |
| 4 0 −5 | 1.6286 | 56.46 | 2 | 377.6 | 3.0 | 112.6 | 10.7 |
| 3 5 5 | 1.6245 | 56.61 | 2 | 564.4 | 6.7 | 48.8 | 2.0 |
| −4 2 1 | 1.6202 | 56.78 | 2 | 306.7 | 2.0 | 107.5 | 9.6 |
| 3 6 3 | 1.6149 | 56.98 | 2 | 532.1 | 5.9 | 44.1 | 1.6 |
| 4 −2 0 | 1.5957 | 57.73 | 2 | 365.4 | 2.7 | 83.6 | 5.7 |
| 0 3 −5 | 1.5953 | 57.75 | 2 | 335.3 | 2.3 | 94.5 | 7.2 |
| 1 3 7 | 1.5910 | 57.92 | 2 | 828.0 | 13.8 | 176.9 | 25.3 |
| 5 1 3 | 1.5854 | 58.14 | 2 | 370.3 | 2.7 | 72.0 | 4.2 |
| 4 4 −4 | 1.5851 | 58.15 | 2 | 367.8 | 2.7 | 66.7 | 3.6 |
| 1 6 2 | 1.5738 | 58.61 | 2 | 505.0 | 5.0 | 135.3 | 14.5 |
| 1 6 1 | 1.5670 | 58.89 | 2 | 750.7 | 10.9 | 169.2 | 22.5 |
| 5 0 2 | 1.5523 | 59.50 | 2 | 524.6 | 5.2 | 143.3 | 15.9 |
| 1 0 7 | 1.5513 | 59.54 | 2 | 651.7 | 8.0 | 111.2 | 9.6 |
| 5 3 −4 | 1.5513 | 59.54 | 2 | 425.4 | 3.4 | 106.6 | 8.8 |
| 1 5 −3 | 1.5317 | 60.38 | 2 | 616.1 | 6.9 | 100.6 | 7.7 |
| 1 6 0 | 1.5313 | 60.40 | 2 | 158.2 | 0.5 | 70.2 | 3.7 |
| 4 6 −1 | 1.5312 | 60.41 | 2 | 255.8 | 1.2 | 91.8 | 6.4 |
| −4 2 4 | 1.5080 | 61.43 | 2 | 349.1 | 2.1 | 75.0 | 4.2 |
| 5 −1 0 | 1.5068 | 61.49 | 2 | 356.7 | 2.2 | 102.8 | 7.8 |
| 1 4 7 | 1.5023 | 61.69 | 2 | 283.7 | 1.4 | 78.5 | 4.5 |
| 2 4 7 | 1.4920 | 62.17 | 2 | 361.7 | 2.2 | 91.7 | 6.1 |
| 6 2 2 | 1.4890 | 62.31 | 2 | 574.5 | 5.6 | 33.4 | 0.8 |
| 6 4 −2 | 1.4845 | 62.52 | 2 | 637.6 | 6.9 | 48.9 | 1.7 |
| 1 6 −1 | 1.4723 | 63.10 | 2 | 248.0 | 1.0 | 99.5 | 7.0 |
| 6 1 −2 | 1.4715 | 63.13 | 2 | 581.7 | 5.6 | 61.3 | 2.7 |
| 5 2 −5 | 1.4696 | 63.22 | 2 | 733.1 | 8.9 | 231.1 | 37.8 |
| 5 1 −5 | 1.4666 | 63.37 | 2 | 222.5 | 0.8 | 72.7 | 3.7 |
| 5 −1 1 | 1.4658 | 63.40 | 2 | 650.8 | 6.9 | 204.1 | 29.4 |
| 6 5 2 | 1.4646 | 63.46 | 2 | 789.6 | 10.2 | 226.9 | 36.3 |
| −3 1 7 | 1.4405 | 64.65 | 2 | 609.1 | 5.8 | 62.0 | 2.6 |
| −3 4 1 | 1.4266 | 65.36 | 2 | 501.2 | 3.9 | 38.2 | 1.0 |
| 0 3 −6 | 1.4229 | 65.55 | 2 | 736.3 | 8.3 | 225.5 | 34.2 |
| 6 5 3 | 1.4207 | 65.67 | 2 | 370.8 | 2.1 | 116.3 | 9.1 |
| 1 3 8 | 1.4137 | 66.03 | 2 | 351.1 | 1.9 | 127.7 | 10.9 |
| 3 2 −7 | 1.4076 | 66.35 | 2 | 547.3 | 4.5 | 57.7 | 2.2 |
| 4 7 2 | 1.4070 | 66.39 | 2 | 235.6 | 0.8 | 80.1 | 4.2 |
| 0 2 −7 | 1.4035 | 66.58 | 2 | 213.6 | 0.7 | 106.4 | 7.5 |
| 2 7 2 | 1.3976 | 66.89 | 2 | 365.0 | 1.9 | 84.1 | 4.6 |
| 1 5 7 | 1.3889 | 67.37 | 2 | 168.8 | 0.4 | 91.1 | 5.4 |
| 6 6 2 | 1.3788 | 67.93 | 2 | 341.6 | 1.7 | 103.4 | 6.8 |
| 4 1 −7 | 1.3612 | 68.93 | 2 | 118.3 | 0.2 | 88.7 | 4.9 |
| 2 7 4 | 1.3522 | 69.46 | 2 | 224.9 | 0.7 | 95.4 | 5.7 |
| 6 6 3 | 1.3480 | 69.70 | 2 | 354.7 | 1.7 | 124.5 | 9.6 |

## Limits

As a test, six supercells were drawn from the harmonic phonons' own distribution of displacements, with zero-point motion. This is the rms force that the harmonic constants miss in them, as a share of the whole, at the first of 100, 300 and 600 K where it passes 40%. The test's supercell is smaller than the phonons', and has harmonic constants of its own. A large share need not shift an element's mean frequency much.

| T (K) | All atoms of ordering F1-1 | O | K | Rb | Ta | Au |
| --- | --- | --- | --- | --- | --- | --- |
| 600 | 31% | 29% | 45% | 45% | 32% | 28% |

| T (K) | All atoms of ordering F1-8 | O | K | Rb | Ta | Au |
| --- | --- | --- | --- | --- | --- | --- |
| 600 | 32% | 30% | 48% | 46% | 33% | 25% |

Texture, absorption, anomalous scattering and diffuse scattering are left out. Each ordering is periodic, so lines that come only from its order would be weaker, broader or absent in a disordered sample. With the force constants interpolated between the supercell's own wave vectors, ordering F1-1 has imaginary modes down to 0.25i THz, which are left out of any sum that meets them. At q = (0, −1/6, 0) in the conventional cell's reciprocal axes, interpolation gives 0.25i THz, and a supercell that holds that wave vector gives 0.38 THz. So that mode is an artefact of the interpolation. With the force constants interpolated between the supercell's own wave vectors, ordering F1-8 has imaginary modes down to 0.26i THz, which are left out of any sum that meets them. At q = (0, 1/6, 0) in the conventional cell's reciprocal axes, interpolation gives 0.26i THz, and a supercell that holds that wave vector gives 0.38 THz. So that mode is an artefact of the interpolation. For K in ordering F1-1 45% of the rms force isn't harmonic at 600 K, so that element's motion is rough from there. For K in ordering F1-8 48% of the rms force isn't harmonic at 600 K, so that element's motion is rough from there. No separate long-range electric term is added to the phonons, so the splitting of longitudinal from transverse optical modes is missing at Γ and rough near it.
